# Growing a film: the amorphous limit and substrates: Mn2Cu2Sn2O9, polymorph F1

The nominal charges in Mn2Cu2Sn2O9 are Mn +4, Cu +1, Sn +4 and O -2.

Five copies of S1, of 120 atoms each, were melted in the learned potential at 3200 K, which is superheated and no melting point, and held there for 8 ps. Each liquid was relaxed as it stood, and also cooled from 2400 to 640 K at 55 K/ps and then relaxed.

To melt it, the crystal was expanded and heated in steps. The slowest element's mean square displacement in each step, as the median of the five, and then in each held liquid over its second half:
```
1200 K  0.26 Å²
1600 K  0.34 Å²
2000 K  0.94 Å²
2500 K  3.81 Å²
3200 K  10.70 Å²
in the liquids: 16.5 13.1 17.6 15.3 13.5 Å²
```

Energies in meV/atom at 0 K. Strongest Bragg peak (S1 has 0.81; above 0.5 not counted as a glass). Share of the nominal anions bonded to another one.
```
melt  quench   E - E(S1)  V/V(S1)  Bragg peak  paired anions
   1  at once     +273.5     1.12        0.16           0.03
   2  at once     +243.3     1.15        0.26           0.06
   3  at once     +257.8     1.09        0.13           0.08
   4  at once     +254.1     1.09        0.17           0.06
   5  at once     +237.1     1.13        0.13           0.06
   1  cooled      +136.3     1.08        0.27           0.00
   2  cooled      +125.6     1.04        0.17           0.00
   3  cooled      +152.0     1.09        0.16           0.03
   4  cooled      +153.9     1.08        0.18           0.00
   5  cooled      +142.5     1.08        0.14           0.00
at once: 5 glasses, lowest +237.1, mean +253.2, standard deviation 14.1
cooled: 5 glasses, lowest +125.6, mean +142.1, standard deviation 11.7
```

The samples are small and were cooled in picoseconds, so a real amorphous film would lie lower, and the limit is an upper bound. The standard deviation is between melts, and leaves out the error of the potential. Only lattices were compared, with nothing calculated of the interface or of reactions at it. Matches in large cells often arise by chance.

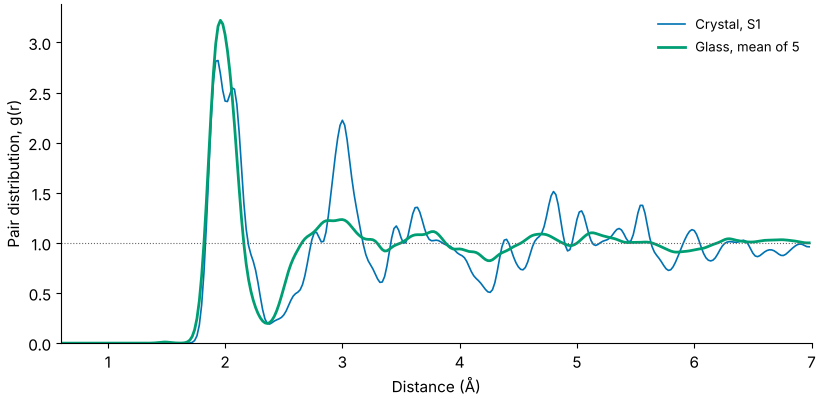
The pair distribution of all atoms in S1 and in the cooled glasses, broadened by 0.05 Å.

Each close polymorph's matches follow. Planes are indexed in the conventional cell on the first line, and a positive strain stretches the film.

```
F1: P-1, a b c 5.621 8.113 8.387, angles 112.5 106.1 97.6, from DFT, at this ordering's positions with shared sites taken as one
substrate  face        film plane  cells, film:substrate  area (Å²)  film's strains (%)
LiF        (0 0 1)     (1 0 -1)                      1:8       63.3  +2.65 -2.04
KTaO3      (0 0 1)     (1 0 -1)                      1:4       63.4  +2.78 -1.93
Pt         (1 1 1)     (0 1 -1)                     2:14       93.6  -0.45 -1.80
Cu         (1 1 1)     (0 1 -1)                     2:17       93.3  +0.16 -2.64
substrates that match: 4 of 29
```

Those substrates' conventional cells, in Å, as relaxed in r²SCAN+rVV10:
```
LiF      Fm-3m     3.977 3.977 3.977
KTaO3    Pm-3m     3.982 3.982 3.982
Pt       Fm-3m     3.929 3.929 3.929
Cu       Fm-3m     3.561 3.561 3.561
```
